# Work function: Zn4Cu5Si2, polymorph F2

The slabs' levels are VASP's, in r²SCAN+rVV10.

Zn4Cu5Si2 is treated as an alloy, with no charges.

## Set-up

The slabs are cut from polymorph F2, in its state F2-1, as DFT relaxed it. The slabs are those of the surface energies, with the same indices.

As it is calculated here, without spin or U, the crystal is a metal, so it has a work function and no band edges. That is the energy from the Fermi level to the vacuum just outside a face.

## The (110) face

The slab has 44 atoms in 1 repeat of the crystal, and as cut is 8.9 Å thick. No thicker one was run in DFT.

This is VASP's electrostatic energy of an electron, averaged over planes, on the slab's own zero. Each pair is a height above the slab's middle in Å and the energy in eV.

```
−11.00 4.999; −10.50 4.999; −10.00 5.000; −9.50 5.000; −9.00 5.000; −8.50 5.000; −8.00 5.000; −7.50 4.998; −7.00 4.989; −6.50 4.953; −6.00 4.811; −5.50 4.287; −5.00 2.387; −4.50 −2.263; −4.00 −7.093; −3.50 −8.579; −3.00 −7.378; −2.50 −4.825; −2.00 −6.391; −1.50 −8.619; −1.00 −7.907; −0.50 −6.778; 0.00 −6.042; 0.50 −7.361; 1.00 −8.089; 1.50 −7.613; 2.00 −6.463; 2.50 −5.183; 3.00 −6.376; 3.50 −8.396; 4.00 −8.064; 4.50 −3.753; 5.00 1.970; 5.50 4.132; 6.00 4.754; 6.50 4.925; 7.00 4.970; 7.50 4.982; 8.00 4.986; 8.50 4.987; 9.00 4.987; 9.50 4.987; 10.00 4.987; 10.50 4.987; 11.00 4.986
```

The vacuum level, read 1.5 Å from the cell's edge, is 5.000 eV below the slab and 4.987 above it. It changes by 0.000 eV over the next 0.7 Å inward.

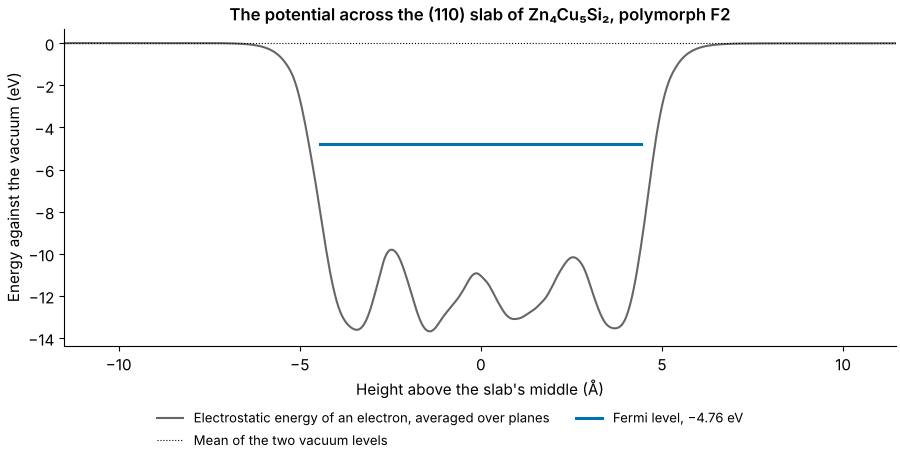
The potential across the (110) slab in r²SCAN+rVV10, with its Fermi level.

At each point of the relaxation the driver returned the mean vacuum level and the Fermi level, in eV.

| Point | Vacuum | Fermi level | Difference |
| --- | --- | --- | --- |
| 1 | 4.993 | 0.230 | 4.763 |
| 2 | 4.993 | 0.231 | 4.762 |

```
 E-fermi :   0.2313     XC(G=0):  -6.3476     alpha+bet : -5.2833
```

The slab's Fermi level is 0.231 eV, so its work function is 4.77 and 4.76 eV below and above.

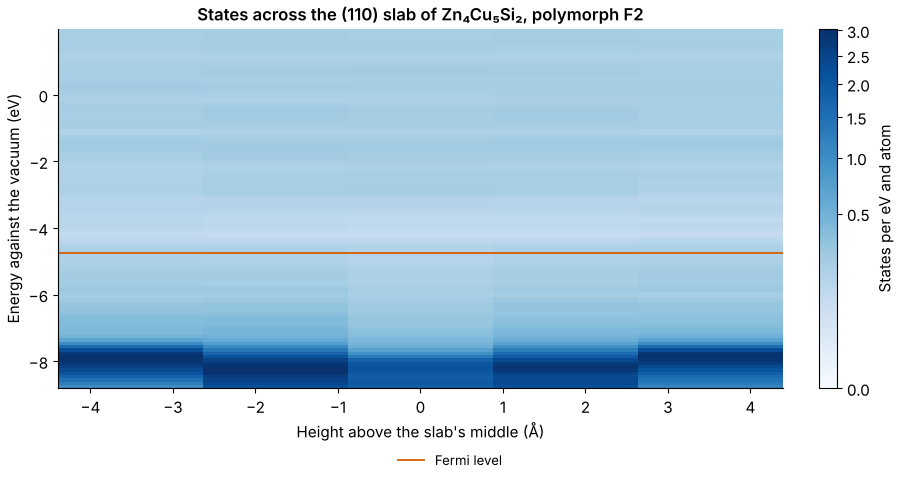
The density of states in slices across the (110) slab in r²SCAN+rVV10, counting only what lies within the atoms' spheres, with each atom shared between its two nearest slices. It comes from a 6×4×1 mesh with each level broadened by a Gaussian of 0.1 eV, so edges are blurred and a wide band can show false dips. The colour scale is stretched at its low end, so that faint states show.

To test the mesh, the starting geometry of (110) is run on 6×4×1 and on 8×5×1. The Fermi level and the planar averages, on each in turn:

```
 E-fermi :   0.2299     XC(G=0):  -6.3340     alpha+bet : -5.2833

−10.00 4.989; −8.50 4.991; −7.00 4.981; −5.50 4.249; −4.00 −6.681; −2.50 −5.093; −1.00 −7.893; 0.50 −7.364; 2.00 −6.506; 3.50 −8.357; 5.00 1.986; 6.50 4.945; 8.00 5.002; 9.50 4.998

 E-fermi :   0.2362     XC(G=0):  -6.3372     alpha+bet : -5.2833

−10.00 4.994; −8.50 4.996; −7.00 4.986; −5.50 4.251; −4.00 −6.698; −2.50 −5.105; −1.00 −7.901; 0.50 −7.370; 2.00 −6.511; 3.50 −8.366; 5.00 1.990; 6.50 4.952; 8.00 5.010; 9.50 5.008
```

The work function is 4.993 − (0.230) = 4.763 eV on the first, and 5.000 − (0.236) = 4.764 on the second.

## Result and limits

In r²SCAN+rVV10 the work function is 4.77 and 4.76 eV on the two sides of (110). On (110) a finer mesh changes it by 0.00 eV. Where a face was relaxed in DFT, its error bar adds that to its last step's change in quadrature, and leaves out the slab's thickness and the functional. The faces are clean and in vacuum. Water, adsorbates or another termination add dipoles, which would move these levels. Spin–orbit coupling is left out.
